# Powder patterns and thermal motion: SrVPo3, polymorph S1

DFT here is VASP in r²SCAN+rVV10.

The nominal charges in SrVPo3 are Sr +2, V +4 and Po -2.

The potential here is PET-MAD (pet-mad-s v1.6.0), an open one that learned r²SCAN and covers these elements. It has no spin–orbit coupling, and no bar covers that. Po is given a mass of 208.98, and the heat and damage of radioactive decay are left out.

A powder pattern is how a laboratory would recognise the phase. The lines' places follow from the cell by Bragg's law, λ = 2d sin θ, and their strengths from the structure factor F = Σ f·exp(−2π² g·U·g)·exp(2πi g·r), summed over the atoms. Here g is the reciprocal vector of length 1/d, r an atom's place, U its tensor of mean square displacements, and f its scattering strength. For X-rays f starts at the atomic number and falls with sin θ/λ, and for neutrons it's a fixed length, which doesn't grow with the atomic number. Both come from standard tables for neutral, natural atoms. The wavelength is set to λ = 1.5406 Å (copper Kα₁) throughout.

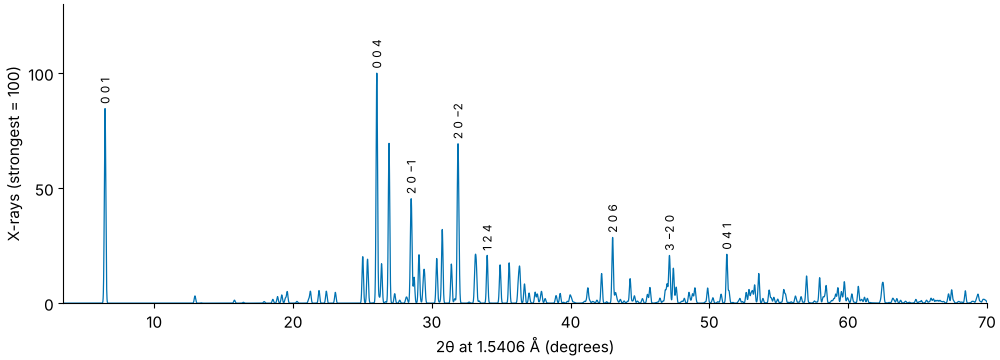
The calculated powder pattern of S1, for X-rays. Lines are given a full width of 0.12°, and some strong peaks are labelled, in the conventional cell of S1, by the reflection that adds the most at their top.

## Polymorph S1

DFT's static cell, in P1, has a = 6.868, b = 7.050 and c = 14.103 Å, with α = 82.8°, β = 80.3° and γ = 90.0°. The thermal strain comes from PET-MAD's phonons in twelve strained cells. To first order it is the elastic compliance times Σ E·γ/V, where E is a mode's energy with its zero-point part, γ its Grüneisen tensor and V the volume. At 300 K that gives 0.41%, 1.14% and 0.61% along a, b and c. The cell then has a = 6.898, b = 7.132 and c = 14.197 Å, with α = 79.9°, β = 78.3° and γ = 89.9°, which is 0.8% larger in volume. The fractional coordinates are left as DFT's.

### Thermal motion

An atom of mass m has U = Σ E·e·e*/(m·ω²), averaged over the mesh's wave vectors and summed over the branches, where E is a mode's energy with its zero-point part and e the atom's part of its eigenvector. These come from PET-MAD's harmonic phonons, on a mesh of 12×12×6. A finite mesh misses a little of the longest waves' motion. At 300 K the distinct sites have the following, in Å², with B = 8π²U for the mean.

| Element and Wyckoff letter | x | y | z | Least U | Middle | Greatest | Mean U | B |
| --- | --- | --- | --- | --- | --- | --- | --- | --- |
| V a | 0.7109 | 0.1256 | 0.9983 | 0.0075 | 0.0137 | 0.0156 | 0.0123 | 0.97 |
| V a | 0.2832 | 0.8698 | 0.0031 | 0.0077 | 0.0140 | 0.0159 | 0.0125 | 0.99 |
| V a | 0.7149 | 0.6271 | 0.9989 | 0.0077 | 0.0129 | 0.0145 | 0.0117 | 0.92 |
| V a | 0.2769 | 0.3749 | 0.0028 | 0.0078 | 0.0131 | 0.0145 | 0.0118 | 0.93 |
| Sr a | 0.0455 | 0.7820 | 0.3745 | 0.0139 | 0.0195 | 0.0346 | 0.0227 | 1.79 |
| Sr a | 0.4493 | 0.7186 | 0.6215 | 0.0140 | 0.0196 | 0.0313 | 0.0216 | 1.71 |
| Sr a | 0.9592 | 0.2164 | 0.6290 | 0.0141 | 0.0197 | 0.0362 | 0.0233 | 1.84 |
| Sr a | 0.5512 | 0.2826 | 0.3800 | 0.0141 | 0.0198 | 0.0337 | 0.0225 | 1.78 |
| Po a | 0.1152 | 0.6533 | 0.8822 | 0.0089 | 0.0117 | 0.0176 | 0.0127 | 1.01 |
| Po a | 0.3803 | 0.5852 | 0.1419 | 0.0100 | 0.0122 | 0.0149 | 0.0124 | 0.98 |
| Po a | 0.8864 | 0.3483 | 0.1172 | 0.0089 | 0.0116 | 0.0173 | 0.0126 | 0.99 |
| Po a | 0.6308 | 0.4122 | 0.8608 | 0.0101 | 0.0122 | 0.0149 | 0.0124 | 0.98 |
| Po a | 0.8863 | 0.8504 | 0.1147 | 0.0090 | 0.0116 | 0.0171 | 0.0126 | 0.99 |
| Po a | 0.6233 | 0.9099 | 0.8584 | 0.0101 | 0.0122 | 0.0151 | 0.0125 | 0.99 |
| Po a | 0.1135 | 0.1558 | 0.8807 | 0.0090 | 0.0116 | 0.0170 | 0.0125 | 0.99 |
| Po a | 0.3660 | 0.0899 | 0.1409 | 0.0101 | 0.0120 | 0.0149 | 0.0124 | 0.98 |
| Po a | 0.9520 | 0.7187 | 0.6203 | 0.0123 | 0.0171 | 0.0264 | 0.0186 | 1.47 |
| Po a | 0.5452 | 0.7826 | 0.3761 | 0.0123 | 0.0169 | 0.0253 | 0.0182 | 1.44 |
| Po a | 0.0488 | 0.2794 | 0.3827 | 0.0124 | 0.0173 | 0.0274 | 0.0190 | 1.50 |
| Po a | 0.4613 | 0.2172 | 0.6161 | 0.0123 | 0.0170 | 0.0261 | 0.0185 | 1.46 |

| T (K) | Mean U of V | Mean U of Sr | Mean U of Po |
| --- | --- | --- | --- |
| 0 | 0.0020 | 0.0026 | 0.0014 |
| 100 | 0.0046 | 0.0079 | 0.0050 |
| 200 | 0.0083 | 0.0152 | 0.0097 |
| 300 | 0.0121 | 0.0225 | 0.0145 |
| 400 | 0.0159 | 0.0300 | 0.0193 |
| 600 | 0.0238 | 0.0448 | 0.0289 |
| 900 | 0.0355 | 0.0672 | 0.0434 |

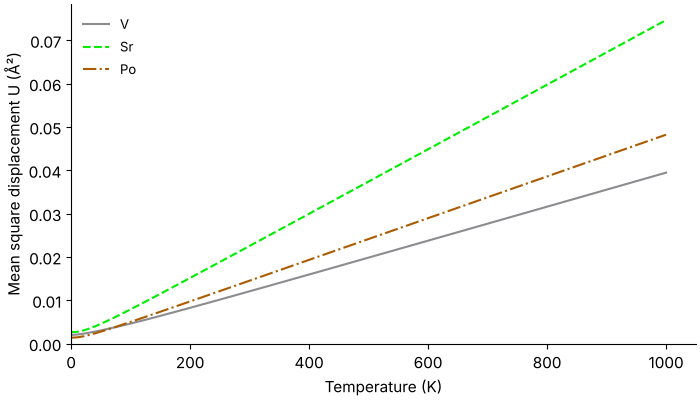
The harmonic mean square displacement along one direction in S1, averaged over directions and over each element's atoms. What remains at 0 K is zero-point motion.

### The strongest X-ray line, worked through

For 0 0 4, d = 3.4189 Å, so 2θ = 26.04° and sin θ/λ = 0.1462 per Å. Each element's sum is over its atoms in the calculated cell of 20, and holds their phases and thermal factors.

| Element | f (electrons) | Sum, real part | Imaginary part |
| --- | --- | --- | --- |
| V | 18.79 | 3.893 | 0.074 |
| Sr | 32.32 | −3.763 | −0.117 |
| Po | 75.44 | −11.180 | 0.194 |

Adding f times each sum gives |F| = 891.9 electrons. The line's strength is |F|² times the number of equivalent reflections, 2, times the Lorentz and polarisation factor (1 + cos²2θ)/(sin²θ·cos θ) = 36.5.

### Lines

From 2θ = 3.1° to 70°, 152 distinct reflections reach 1% of the strongest for X-rays. These are the 150 strongest. Reflections that overlap are listed apart.

| h k l | d (Å) | 2θ (°) | Equivalents | X-ray F (electrons) | X-ray strength (strongest = 100) |
| --- | --- | --- | --- | --- | --- |
| 0 0 1 | 13.6755 | 6.46 | 2 | 198.0 | 84.6 |
| 0 0 2 | 6.8378 | 12.94 | 2 | 76.8 | 3.1 |
| 1 0 −1 | 5.6108 | 15.78 | 2 | 60.7 | 1.3 |
| 1 1 0 | 4.7795 | 18.55 | 2 | 80.4 | 1.6 |
| 1 −1 1 | 4.6950 | 18.89 | 2 | 107.8 | 2.9 |
| −1 1 1 | 4.6212 | 19.19 | 2 | 122.5 | 3.6 |
| 0 0 3 | 4.5585 | 19.46 | 2 | 95.7 | 2.1 |
| 1 1 2 | 4.5288 | 19.59 | 2 | 147.7 | 5.0 |
| 1 0 3 | 4.2006 | 21.13 | 2 | 92.0 | 1.6 |
| 1 1 −1 | 4.1766 | 21.26 | 2 | 162.6 | 5.1 |
| 1 −1 2 | 4.0597 | 21.88 | 2 | 174.1 | 5.5 |
| −1 1 2 | 3.9653 | 22.40 | 2 | 173.7 | 5.2 |
| 1 1 3 | 3.8550 | 23.05 | 2 | 169.9 | 4.7 |
| 0 2 1 | 3.5552 | 25.03 | 2 | 384.4 | 20.2 |
| 0 2 0 | 3.5084 | 25.37 | 2 | 357.7 | 17.0 |
| 1 1 −2 | 3.5014 | 25.42 | 2 | 158.3 | 3.3 |
| 0 0 4 | 3.4189 | 26.04 | 2 | 891.9 | 100.0 |
| 1 −1 3 | 3.3966 | 26.22 | 2 | 140.1 | 2.4 |
| 0 2 2 | 3.3770 | 26.37 | 2 | 200.9 | 4.9 |
| 2 0 0 | 3.3747 | 26.39 | 2 | 318.6 | 12.4 |
| −1 1 3 | 3.3138 | 26.88 | 2 | 133.8 | 2.1 |
| 2 0 2 | 3.3090 | 26.92 | 2 | 761.1 | 67.9 |
| 0 2 −1 | 3.2606 | 27.33 | 2 | 190.4 | 4.1 |
| 1 1 4 | 3.2189 | 27.69 | 2 | 108.3 | 1.3 |
| 1 2 1 | 3.1682 | 28.14 | 2 | 129.9 | 1.8 |
| 1 −2 0 | 3.1596 | 28.22 | 2 | 130.4 | 1.8 |
| 2 0 −1 | 3.1298 | 28.50 | 2 | 554.4 | 31.9 |
| −1 2 1 | 3.1233 | 28.56 | 2 | 457.7 | 21.7 |
| 1 2 2 | 3.1049 | 28.73 | 2 | 330.1 | 11.1 |
| 1 2 0 | 3.0683 | 29.08 | 2 | 458.9 | 20.9 |
| 1 −2 1 | 3.0356 | 29.40 | 2 | 319.0 | 9.9 |
| 2 0 3 | 3.0271 | 29.48 | 2 | 334.2 | 10.8 |
| −1 2 2 | 2.9419 | 30.36 | 2 | 461.1 | 19.3 |
| 1 2 3 | 2.9047 | 30.76 | 2 | 602.5 | 32.0 |
| 1 2 −1 | 2.8455 | 31.41 | 2 | 446.3 | 16.8 |
| 1 0 −4 | 2.8242 | 31.66 | 2 | 150.5 | 1.9 |
| 2 0 −2 | 2.8054 | 31.87 | 2 | 808.6 | 53.4 |
| 1 −2 2 | 2.7998 | 31.94 | 2 | 600.3 | 29.3 |
| 0 2 4 | 2.7026 | 33.12 | 2 | 464.5 | 16.2 |
| 2 0 4 | 2.6956 | 33.21 | 2 | 446.9 | 14.9 |
| 1 2 4 | 2.6351 | 33.99 | 2 | 540.6 | 20.8 |
| 0 2 −3 | 2.5668 | 34.93 | 2 | 486.6 | 15.9 |
| 1 −2 3 | 2.5213 | 35.58 | 2 | 521.6 | 17.5 |
| 2 −2 0 | 2.4769 | 36.24 | 2 | 352.8 | 7.7 |
| 2 2 2 | 2.4718 | 36.32 | 2 | 359.5 | 7.9 |
| 2 2 1 | 2.4690 | 36.36 | 2 | 361.9 | 8.0 |
| 2 −2 1 | 2.4479 | 36.68 | 2 | 372.6 | 8.3 |
| −2 2 1 | 2.4267 | 37.01 | 2 | 271.6 | 4.3 |
| −1 2 4 | 2.3994 | 37.45 | 2 | 286.1 | 4.7 |
| 2 2 0 | 2.3898 | 37.61 | 2 | 263.2 | 3.9 |
| 0 2 5 | 2.3732 | 37.88 | 2 | 204.7 | 2.3 |
| 1 0 −5 | 2.3705 | 37.93 | 2 | 227.6 | 2.9 |
| 1 2 5 | 2.3557 | 38.17 | 2 | 189.8 | 2.0 |
| −2 2 2 | 2.3106 | 38.95 | 2 | 154.8 | 1.3 |
| 1 0 6 | 2.3085 | 38.98 | 2 | 182.2 | 1.7 |
| 1 2 −3 | 2.2932 | 39.26 | 2 | 281.4 | 4.1 |
| 0 2 −4 | 2.2548 | 39.95 | 2 | 176.5 | 1.6 |
| 2 2 −1 | 2.2539 | 39.97 | 2 | 185.0 | 1.7 |
| 1 −2 4 | 2.2488 | 40.06 | 2 | 187.0 | 1.7 |
| 2 0 −4 | 2.1869 | 41.25 | 2 | 350.5 | 5.7 |
| −1 2 5 | 2.1378 | 42.24 | 2 | 513.6 | 11.6 |
| 2 0 6 | 2.1003 | 43.03 | 2 | 746.5 | 23.5 |
| 2 2 5 | 2.1001 | 43.04 | 2 | 294.1 | 3.6 |
| 1 2 6 | 2.0985 | 43.07 | 2 | 205.6 | 1.8 |
| 0 2 6 | 2.0901 | 43.25 | 2 | 233.6 | 2.3 |
| 1 2 −4 | 2.0432 | 44.30 | 2 | 500.1 | 9.9 |
| 2 −2 4 | 2.0298 | 44.60 | 2 | 285.4 | 3.2 |
| 1 −2 5 | 2.0045 | 45.20 | 2 | 194.2 | 1.4 |
| 0 2 −5 | 1.9909 | 45.52 | 2 | 225.4 | 1.9 |
| 1 0 7 | 1.9893 | 45.56 | 2 | 243.4 | 2.2 |
| −2 2 4 | 1.9826 | 45.73 | 2 | 416.7 | 6.4 |
| 0 0 7 | 1.9536 | 46.44 | 2 | 225.5 | 1.8 |
| 2 0 −5 | 1.9384 | 46.83 | 2 | 392.3 | 5.4 |
| 3 2 2 | 1.9334 | 46.96 | 2 | 480.3 | 8.0 |
| 3 −2 1 | 1.9275 | 47.11 | 2 | 479.9 | 7.9 |
| 2 2 6 | 1.9275 | 47.11 | 2 | 421.2 | 6.1 |
| 3 −2 0 | 1.9255 | 47.16 | 2 | 524.0 | 9.4 |
| 3 2 1 | 1.9161 | 47.41 | 2 | 521.5 | 9.2 |
| 2 2 −3 | 1.9159 | 47.41 | 2 | 415.0 | 5.8 |
| −1 2 6 | 1.9082 | 47.62 | 2 | 453.0 | 6.9 |
| −3 2 1 | 1.8864 | 48.20 | 2 | 253.8 | 2.1 |
| 1 2 7 | 1.8743 | 48.53 | 2 | 371.3 | 4.4 |
| 2 0 7 | 1.8657 | 48.77 | 2 | 282.4 | 2.5 |
| 3 2 0 | 1.8638 | 48.83 | 2 | 260.4 | 2.2 |
| 2 −2 5 | 1.8590 | 48.96 | 2 | 423.8 | 5.7 |
| 3 2 4 | 1.8571 | 49.01 | 2 | 216.7 | 1.5 |
| 1 2 −5 | 1.8270 | 49.87 | 2 | 431.2 | 5.6 |
| 3 −2 3 | 1.8255 | 49.92 | 2 | 206.0 | 1.3 |
| −2 2 5 | 1.8138 | 50.26 | 2 | 276.4 | 2.3 |
| 1 −2 6 | 1.7940 | 50.85 | 2 | 363.3 | 3.8 |
| 0 4 1 | 1.7807 | 51.26 | 2 | 860.6 | 21.0 |
| 3 2 5 | 1.7756 | 51.42 | 2 | 420.7 | 5.0 |
| 2 2 −4 | 1.7507 | 52.21 | 2 | 271.7 | 2.0 |
| 3 −2 4 | 1.7366 | 52.66 | 2 | 416.8 | 4.6 |
| 2 0 −6 | 1.7306 | 52.86 | 2 | 471.5 | 5.9 |
| −3 2 3 | 1.7261 | 53.01 | 2 | 378.3 | 3.8 |
| 4 0 2 | 1.7229 | 53.11 | 2 | 419.1 | 4.6 |
| 4 0 1 | 1.7183 | 53.27 | 2 | 551.1 | 7.9 |
| 0 0 8 | 1.7094 | 53.57 | 2 | 705.4 | 12.8 |
| 4 0 3 | 1.7007 | 53.86 | 2 | 282.4 | 2.0 |
| 3 2 −2 | 1.6879 | 54.31 | 2 | 365.1 | 3.3 |
| 4 0 0 | 1.6874 | 54.32 | 2 | 290.9 | 2.1 |
| 1 2 8 | 1.6833 | 54.47 | 2 | 282.1 | 2.0 |
| 3 2 6 | 1.6780 | 54.65 | 2 | 319.3 | 2.5 |
| 2 0 8 | 1.6700 | 54.94 | 2 | 264.1 | 1.7 |
| 0 2 8 | 1.6582 | 55.36 | 2 | 457.9 | 5.0 |
| 4 0 4 | 1.6545 | 55.50 | 2 | 381.9 | 3.5 |
| 3 −2 5 | 1.6357 | 56.19 | 2 | 311.7 | 2.2 |
| −3 2 4 | 1.6244 | 56.62 | 2 | 351.5 | 2.8 |
| 1 −2 7 | 1.6154 | 56.96 | 2 | 263.4 | 1.5 |
| 0 4 5 | 1.6139 | 57.02 | 2 | 685.3 | 10.5 |
| 0 2 −7 | 1.5900 | 57.95 | 2 | 466.1 | 4.7 |
| 4 0 5 | 1.5900 | 57.96 | 2 | 529.2 | 6.0 |
| 3 2 −3 | 1.5839 | 58.20 | 2 | 340.7 | 2.5 |
| −2 4 1 | 1.5811 | 58.31 | 2 | 242.8 | 1.2 |
| 2 4 3 | 1.5784 | 58.42 | 2 | 594.5 | 7.5 |
| 2 4 1 | 1.5687 | 58.82 | 2 | 229.3 | 1.1 |
| 4 0 −2 | 1.5649 | 58.98 | 2 | 265.5 | 1.5 |
| −2 4 2 | 1.5617 | 59.11 | 2 | 432.5 | 3.8 |
| 2 −4 1 | 1.5579 | 59.27 | 2 | 567.4 | 6.6 |
| 2 4 4 | 1.5525 | 59.50 | 2 | 253.0 | 1.3 |
| 4 2 2 | 1.5518 | 59.52 | 2 | 284.4 | 1.6 |
| 4 −2 1 | 1.5517 | 59.53 | 2 | 278.3 | 1.6 |
| 4 2 3 | 1.5492 | 59.63 | 2 | 260.3 | 1.4 |
| 0 4 −3 | 1.5469 | 59.73 | 2 | 661.1 | 8.8 |
| 4 −2 2 | 1.5413 | 59.97 | 2 | 241.7 | 1.2 |
| 2 4 0 | 1.5341 | 60.28 | 2 | 402.8 | 3.2 |
| −2 4 3 | 1.5236 | 60.74 | 2 | 613.2 | 7.3 |
| 2 −4 2 | 1.5178 | 61.00 | 2 | 272.0 | 1.4 |
| 4 0 6 | 1.5136 | 61.19 | 2 | 362.6 | 2.5 |
| 2 4 5 | 1.5090 | 61.39 | 2 | 330.6 | 2.1 |
| 4 0 −3 | 1.4858 | 62.45 | 2 | 584.7 | 6.2 |
| 2 4 −1 | 1.4840 | 62.54 | 2 | 618.8 | 6.9 |
| 3 2 8 | 1.4695 | 63.23 | 2 | 278.2 | 1.4 |
| 2 −4 3 | 1.4636 | 63.51 | 2 | 332.5 | 1.9 |
| 4 2 6 | 1.4359 | 64.89 | 2 | 310.7 | 1.6 |
| 3 −2 7 | 1.4282 | 65.28 | 2 | 259.7 | 1.1 |
| 1 0 −9 | 1.4210 | 65.65 | 2 | 264.2 | 1.1 |
| −4 2 3 | 1.4147 | 65.98 | 2 | 362.0 | 2.1 |
| 4 −2 5 | 1.4113 | 66.16 | 2 | 305.6 | 1.5 |
| −2 4 5 | 1.4082 | 66.33 | 2 | 268.5 | 1.1 |
| −1 2 9 | 1.4055 | 66.47 | 2 | 270.9 | 1.2 |
| 4 0 −4 | 1.4027 | 66.62 | 2 | 265.8 | 1.1 |
| 4 2 −2 | 1.3913 | 67.24 | 2 | 363.3 | 2.0 |
| −2 2 8 | 1.3909 | 67.26 | 2 | 301.7 | 1.4 |
| 2 4 7 | 1.3871 | 67.47 | 2 | 609.8 | 5.7 |
| 3 2 9 | 1.3696 | 68.45 | 2 | 391.9 | 2.3 |
| 2 0 10 | 1.3695 | 68.45 | 2 | 444.3 | 2.9 |
| 2 2 10 | 1.3536 | 69.37 | 2 | 477.1 | 3.3 |
| 2 2 −7 | 1.3460 | 69.82 | 2 | 300.9 | 1.3 |

## Limits

As a test, six supercells were drawn from the harmonic phonons' own distribution of displacements, with zero-point motion. This is the rms force that the harmonic constants miss in them, as a share of the whole, at the first of 100, 300 and 600 K where it passes 40%. A large share need not shift an element's mean frequency much.

| T (K) | All atoms of S1 | V | Sr | Po |
| --- | --- | --- | --- | --- |
| 600 | 35% | 33% | 42% | 33% |

Texture, absorption, anomalous scattering and diffuse scattering are left out. For Sr in S1 42% of the rms force isn't harmonic at 600 K, so that element's motion is rough from there. No separate long-range electric term is added to the phonons, so the splitting of longitudinal from transverse optical modes is missing at Γ and rough near it. No neutron scattering length is tabulated for Po in pymatgen, so there is no neutron pattern.


DFT did not finish relaxing S1, so its peaks' angles, and their shifts in PET-MAD's cell, are for a cell that isn't at DFT's
  minimum.



The expansion behind the warm cell proved to hang on the size of the strains used to find it, so that cell and its lines' angles
  are rough.

Further known sources of error: the form of the fit or interpolation; the mesh of k-points or wave vectors.